# Bound pairs of defects: Ba4SnW3O14, polymorph S1

The nominal charges in Ba4SnW3O14 are Ba +2, Sn +2, W +6 and O -2.

Defects of opposite charge attract, and two antisites that undo each other can sit side by side. So the cheapest neutral exchanges or pairs of vacancies were put in one cell and relaxed, the first on its chosen site and the second on the nearest site of its kind. A vacancy near its own interstitial wasn't tried. Such a pair may heal, but where it doesn't it can be much cheaper than the two apart. Such a cell is neutral, but its dipole still meets its images. That is taken away as for two point charges, of the size that the two have when apart, in the static permittivity, and half of it joins the error bar, taken at their nominal charges if those are larger.

The supercell of 88 atoms, the settings of VASP's r²SCAN+rVV10, the formation energy and the crystal's chemical potentials are those of the native point defects. There the perfect cell's energy was −1692.7070 eV, and HSE06's band edges gave E_v = 1.947 eV and a gap of 3.56 eV.

## The Ba-on-Sn antisite with the Sn-on-Ba antisite

The two sites are 3.59 Å apart in the perfect crystal. VASP printed this energy after each step of the relaxation, in eV, and then these last iterations.

```
   1 F= -.16868717E+04 E0= -.16868717E+04  d E =-.452864E-37
   1 F= -.16890076E+04 E0= -.16890076E+04  d E =-.168901E+04
   2 F= -.16897999E+04 E0= -.16897999E+04  d E =-.168980E+04
   3 F= -.16897739E+04 E0= -.16897739E+04  d E =-.168977E+04
   4 F= -.16902684E+04 E0= -.16902684E+04  d E =-.169027E+04
   5 F= -.16901016E+04 E0= -.16901016E+04  d E =-.169010E+04
   6 F= -.16904657E+04 E0= -.16904657E+04  d E =-.169047E+04
   7 F= -.16903391E+04 E0= -.16903391E+04  d E =-.169034E+04
   8 F= -.16905116E+04 E0= -.16905116E+04  d E =-.169051E+04
   9 F= -.16904851E+04 E0= -.16904851E+04  d E =-.169049E+04
  10 F= -.16905543E+04 E0= -.16905543E+04  d E =-.169055E+04
  11 F= -.16905322E+04 E0= -.16905322E+04  d E =-.169053E+04
  12 F= -.16905647E+04 E0= -.16905647E+04  d E =-.169056E+04
  13 F= -.16905579E+04 E0= -.16905579E+04  d E =-.169056E+04
  14 F= -.16905671E+04 E0= -.16905671E+04  d E =-.169057E+04
  15 F= -.16905588E+04 E0= -.16905588E+04  d E =-.169056E+04
  16 F= -.16905691E+04 E0= -.16905691E+04  d E =-.169057E+04
  17 F= -.16905589E+04 E0= -.16905589E+04  d E =-.169056E+04
  18 F= -.16905707E+04 E0= -.16905707E+04  d E =-.169057E+04
  19 F= -.16905610E+04 E0= -.16905610E+04  d E =-.169056E+04
  20 F= -.16905715E+04 E0= -.16905715E+04  d E =-.169057E+04
  21 F= -.16905614E+04 E0= -.16905614E+04  d E =-.169056E+04
   1 F= -.16905614E+04 E0= -.16905614E+04  d E =-.152612E-26

       N       E                     dE             d eps       ncg     rms          rms(c)
DAV:   1    -0.169056143805E+04   -0.16906E+04   -0.30777E-04   400   0.585E-02    0.322E-02
DAV:   2    -0.169056142036E+04    0.17690E-04   -0.10005E-04   360   0.359E-02    0.171E-02
DAV:   3    -0.169056141530E+04    0.50694E-05   -0.82444E-05   360   0.227E-02    0.941E-03
DAV:   4    -0.169056141613E+04   -0.83609E-06   -0.33490E-05   360   0.162E-02
   1 F= -.16905614E+04 E0= -.16905614E+04  d E =-.152612E-26

  free  energy   TOTEN  =     -1690.56141613 eV
  energy  without entropy=    -1690.56141613  energy(sigma->0) =    -1690.56141613
```

With the other k-point the same atoms gave this.

```
   1 F= -.16904614E+04 E0= -.16904614E+04  d E =-.130214E-25
```

Among the native defects, the two relaxed states gave these values.

| State | E_defect − E_perfect (eV) | Far atoms' constant (V) | E_corr (eV) | E_f against the pure elements, at E_F = 0 (eV) |
|---|---|---|---|---|
| Ba-on-Sn antisite at 0 | −4.743 | 0.000 | 0.000 | −2.89 |
| Sn-on-Ba antisite at 0 | 6.774 | 0.000 | 0.000 | 4.92 |

The pair's cell lies −1690.5614 − (−1692.7070) = 2.146 eV from the perfect one, and its largest force ended at 0.198 eV/Å. The relaxation and the second sampling of k took 26 min of wall time on 16 CPU cores. Far apart the two are cheapest at charges 0 and 0, where they cost (−4.743) + (0.000) + (6.774) + (0.000) = 2.031 eV, counting each one's difference and its correction. Their binding energy is 2.031 − (2.146) = −0.11 ± 0.03 eV, where a positive value means that they attract. The error bar covers the k-points, the corrections and the three relaxations, and leaves out strain between images and the functional. An exchange adds and removes nothing, so the pair costs 2.15 eV under any conditions.

## The O vacancy with the Sn vacancy

The two sites are 2.12 Å apart in the perfect crystal. VASP printed this energy after each step of the relaxation, in eV, and then these last iterations.

```
   1 F= -.16553020E+04 E0= -.16553020E+04  d E =-.670111E-33
   1 F= -.16577448E+04 E0= -.16577448E+04  d E =-.165774E+04
   2 F= -.16569004E+04 E0= -.16569004E+04  d E =-.165690E+04
   3 F= -.16581095E+04 E0= -.16581095E+04  d E =-.165811E+04
   4 F= -.16576528E+04 E0= -.16576528E+04  d E =-.165765E+04
   5 F= -.16581590E+04 E0= -.16581590E+04  d E =-.165816E+04
   6 F= -.16582151E+04 E0= -.16582151E+04  d E =-.165822E+04
   7 F= -.16582127E+04 E0= -.16582127E+04  d E =-.165821E+04
   8 F= -.16582727E+04 E0= -.16582727E+04  d E =-.165827E+04
   9 F= -.16582780E+04 E0= -.16582780E+04  d E =-.165828E+04
  10 F= -.16583202E+04 E0= -.16583202E+04  d E =-.165832E+04
  11 F= -.16583152E+04 E0= -.16583152E+04  d E =-.165832E+04
  12 F= -.16583522E+04 E0= -.16583522E+04  d E =-.165835E+04
  13 F= -.16583213E+04 E0= -.16583213E+04  d E =-.165832E+04
  14 F= -.16584038E+04 E0= -.16584038E+04  d E =-.165840E+04
  15 F= -.16583773E+04 E0= -.16583773E+04  d E =-.165838E+04
  16 F= -.16584164E+04 E0= -.16584164E+04  d E =-.165842E+04
  17 F= -.16584089E+04 E0= -.16584089E+04  d E =-.165841E+04
  18 F= -.16584171E+04 E0= -.16584171E+04  d E =-.165842E+04
  19 F= -.16584076E+04 E0= -.16584076E+04  d E =-.165841E+04
  20 F= -.16584194E+04 E0= -.16584194E+04  d E =-.165842E+04
  21 F= -.16584096E+04 E0= -.16584096E+04  d E =-.165841E+04
  22 F= -.16584202E+04 E0= -.16584202E+04  d E =-.165842E+04
  23 F= -.16584147E+04 E0= -.16584147E+04  d E =-.165841E+04
   1 F= -.16584147E+04 E0= -.16584147E+04  d E =-.151190E-27

       N       E                     dE             d eps       ncg     rms          rms(c)
DAV:   1    -0.165841474051E+04   -0.16584E+04   -0.18519E-04   376   0.436E-02    0.325E-02
DAV:   2    -0.165841472429E+04    0.16219E-04   -0.75950E-05   360   0.277E-02    0.171E-02
DAV:   3    -0.165841472547E+04   -0.11789E-05   -0.39292E-05   352   0.152E-02    0.765E-03
DAV:   4    -0.165841472774E+04   -0.22636E-05   -0.12918E-05   352   0.114E-02
   1 F= -.16584147E+04 E0= -.16584147E+04  d E =-.151190E-27

  free  energy   TOTEN  =     -1658.41472774 eV
  energy  without entropy=    -1658.41472774  energy(sigma->0) =    -1658.41472774
```

With the other k-point the same atoms gave this.

```
   1 F= -.16582657E+04 E0= -.16582657E+04  d E =-.953233E-18
```

Among the native defects, the two relaxed states gave these values.

| State | E_defect − E_perfect (eV) | Far atoms' constant (V) | E_corr (eV) | E_f against the pure elements, at E_F = 0 (eV) |
|---|---|---|---|---|
| O vacancy at +2 | 1.342 | 0.117 | 0.124 | −0.32 |
| Sn vacancy at −2 | 32.850 | 0.143 | 0.644 | 5.26 |

The pair's cell lies −1658.4147 − (−1692.7070) = 34.292 eV from the perfect one, and its largest force ended at 0.157 eV/Å. The relaxation and the second sampling of k took 36 min of wall time on 16 CPU cores. Far apart the two are cheapest at charges +2 and −2, where they cost (1.342) + (0.124) + (32.850) + (0.644) = 34.958 eV, counting each one's difference and its correction. Two such point charges attract by 1.318 eV among their images and by 1.305 eV alone, so +0.013 eV is added to the pair's cell. Their binding energy is 34.958 − (34.306) = 0.65 ± 0.42 eV, where a positive value means that they attract. The error bar covers the k-points, the corrections and the three relaxations, and leaves out strain between images and the functional. With the removed atoms returned to their reservoirs, the pair costs 1.41 eV when fixed by the rival phases.

## The Ba vacancy with the O vacancy

The two sites are 2.62 Å apart in the perfect crystal. VASP printed this energy after each step of the relaxation, in eV, and then these last iterations.

```
   1 F= -.16474271E+04 E0= -.16474271E+04  d E =-.104614E-19
   1 F= -.16503224E+04 E0= -.16503224E+04  d E =-.165032E+04
   2 F= -.16507682E+04 E0= -.16507682E+04  d E =-.165077E+04
   3 F= -.16509284E+04 E0= -.16509284E+04  d E =-.165093E+04
   4 F= -.16508430E+04 E0= -.16508430E+04  d E =-.165084E+04
   5 F= -.16512333E+04 E0= -.16512333E+04  d E =-.165123E+04
   6 F= -.16509961E+04 E0= -.16509961E+04  d E =-.165100E+04
   7 F= -.16513542E+04 E0= -.16513542E+04  d E =-.165135E+04
   8 F= -.16514702E+04 E0= -.16514702E+04  d E =-.165147E+04
   9 F= -.16513912E+04 E0= -.16513912E+04  d E =-.165139E+04
  10 F= -.16515070E+04 E0= -.16515070E+04  d E =-.165151E+04
  11 F= -.16514800E+04 E0= -.16514800E+04  d E =-.165148E+04
  12 F= -.16515339E+04 E0= -.16515339E+04  d E =-.165153E+04
  13 F= -.16515261E+04 E0= -.16515261E+04  d E =-.165153E+04
  14 F= -.16515494E+04 E0= -.16515494E+04  d E =-.165155E+04
  15 F= -.16515395E+04 E0= -.16515395E+04  d E =-.165154E+04
  16 F= -.16515642E+04 E0= -.16515642E+04  d E =-.165156E+04
  17 F= -.16515388E+04 E0= -.16515388E+04  d E =-.165154E+04
  18 F= -.16515766E+04 E0= -.16515766E+04  d E =-.165158E+04
  19 F= -.16515704E+04 E0= -.16515704E+04  d E =-.165157E+04
  20 F= -.16515893E+04 E0= -.16515893E+04  d E =-.165159E+04
  21 F= -.16515762E+04 E0= -.16515762E+04  d E =-.165158E+04
  22 F= -.16515986E+04 E0= -.16515986E+04  d E =-.165160E+04
  23 F= -.16515796E+04 E0= -.16515796E+04  d E =-.165158E+04
  24 F= -.16516037E+04 E0= -.16516037E+04  d E =-.165160E+04
  25 F= -.16515877E+04 E0= -.16515877E+04  d E =-.165159E+04
  26 F= -.16516063E+04 E0= -.16516063E+04  d E =-.165161E+04
  27 F= -.16515984E+04 E0= -.16515984E+04  d E =-.165160E+04
  28 F= -.16516071E+04 E0= -.16516071E+04  d E =-.165161E+04
  29 F= -.16516018E+04 E0= -.16516018E+04  d E =-.165160E+04
  30 F= -.16516076E+04 E0= -.16516076E+04  d E =-.165161E+04
   1 F= -.16516057E+04 E0= -.16516057E+04  d E =-.710287E-11

       N       E                     dE             d eps       ncg     rms          rms(c)
...
DAV:   2    -0.165166081126E+04    0.11292E+00   -0.46346E-01   652   0.160E+00    0.130E+00
DAV:   3    -0.165161499574E+04    0.45816E-01   -0.11699E-01   744   0.971E-01    0.747E-01
DAV:   4    -0.165160694026E+04    0.80555E-02   -0.72905E-02   808   0.702E-01    0.337E-01
DAV:   5    -0.165160593762E+04    0.10026E-02   -0.16433E-02   784   0.281E-01    0.178E-01
DAV:   6    -0.165160582993E+04    0.10769E-03   -0.43055E-03   792   0.132E-01    0.114E-01
DAV:   7    -0.165160571068E+04    0.11926E-03   -0.32801E-04   376   0.658E-02
   1 F= -.16516057E+04 E0= -.16516057E+04  d E =-.710287E-11

  free  energy   TOTEN  =     -1651.60571068 eV
  energy  without entropy=    -1651.60571068  energy(sigma->0) =    -1651.60571068
```

With the other k-point the same atoms gave this.

```
   1 F= -.16515117E+04 E0= -.16515117E+04  d E =-.369510E-23
```

Among the native defects, the two relaxed states gave these values.

| State | E_defect − E_perfect (eV) | Far atoms' constant (V) | E_corr (eV) | E_f against the pure elements, at E_F = 0 (eV) |
|---|---|---|---|---|
| Ba vacancy at −2 | 39.718 | 0.160 | 0.677 | 10.31 |
| O vacancy at +2 | 1.342 | 0.117 | 0.124 | −0.32 |

The pair's cell lies −1651.6057 − (−1692.7070) = 41.101 eV from the perfect one, and its largest force ended at 0.108 eV/Å. The relaxation and the second sampling of k took 52 min of wall time on 16 CPU cores. Far apart the two are cheapest at charges −2 and +2, where they cost (39.718) + (0.677) + (1.342) + (0.124) = 41.860 eV, counting each one's difference and its correction. Two such point charges attract by 1.119 eV among their images and by 1.107 eV alone, so +0.012 eV is added to the pair's cell. Their binding energy is 41.860 − (41.113) = 0.75 ± 0.30 eV, where a positive value means that they attract. The error bar covers the k-points, the corrections and the three relaxations, and leaves out strain between images and the functional. With the removed atoms returned to their reservoirs, the pair costs 2.45 eV when fixed by the rival phases.

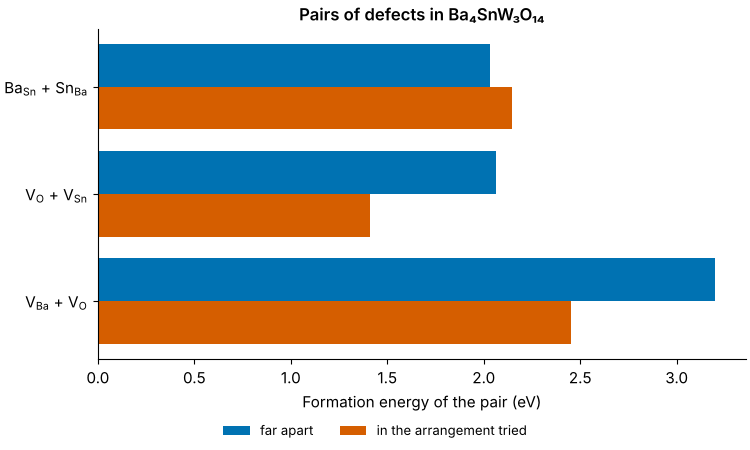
Each neutral pair's formation energy with its two defects far apart, and with the second on the nearest site of its kind to the first one's chosen site, which needn't be the closest pair in the crystal. The difference is their binding energy. A subscript is the site.

One arrangement of each pair was tried: the first defect on its chosen site, and the second on the nearest to that, which needn't be its own best. Another may bind more strongly.
